# Inelastic neutron scattering: Cs3ReS3F, polymorph S3

The nominal charges in Cs3ReS3F are Cs +1, Re +4, S -2 and F -1.

The phonons here are calculated in the learned interatomic potential that was used for the structure search.

A neutron that creates a phonon loses that phonon's energy, so the scattering at each momentum transfer Q maps the spectrum. For one mode of angular frequency ω and eigenvector e, the strength is |Σ b·exp(−Q·U·Q/2)·(Q·e)/√m|²·(n + 1)·ħ/(2ω). Σ runs over the primitive cell's N atoms, b is the natural element's coherent scattering length in pymatgen's table, U the atom's mean square displacement, m its mass and n the mode's occupation. The dynamical matrix is taken at Q with the atoms' positions in its phases, so e already holds the phase factor through which the atoms interfere. S(Q, E) is the sum of the strengths in an energy bin, averaged over the directions of Q, and divided by N and by the bin's width. Modes under 0.1 THz are left out.

## Polymorph S3

The phonons are the learned potential's, from a supercell of 1488 atoms. In each of 40 shells of Q, 0.25 1/Å thick, 100 vectors were drawn at random. The table gives S(Q, E) in thousandths of fm² per meV and atom, averaged over ranges of Q in 1/Å. Empty rows are skipped. Below the optical modes the scattering comes from few of the vectors, and is the least sure. Warming fills the low modes, but its thermal factor also weakens every one-phonon line, so the warm spectrum can lie under the cold one at high energies.

| Energy (meV) | 20 K, Q 0 to 2 | 20 K, Q 2 to 4 | 20 K, Q 4 to 6 | 20 K, Q 6 to 8 | 20 K, Q 8 to 10 | 300 K, Q 2 to 10 |
| --- | --- | --- | --- | --- | --- | --- |
| 0.0 to 1.5 | 1.0 | 11.4 | 43.1 | 85.2 | 198.3 | 358.9 |
| 1.5 to 3.0 | 4.1 | 42.0 | 91.8 | 164.2 | 251.5 | 481.8 |
| 3.0 to 4.5 | 5.9 | 60.0 | 139.8 | 275.9 | 406.9 | 558.9 |
| 4.5 to 6.0 | 7.4 | 59.8 | 142.8 | 272.1 | 392.5 | 409.6 |
| 6.0 to 7.5 | 5.3 | 49.3 | 117.1 | 216.1 | 332.3 | 300.1 |
| 7.5 to 8.9 | 4.8 | 43.3 | 109.9 | 190.9 | 293.3 | 224.2 |
| 8.9 to 10.4 | 3.4 | 27.5 | 70.1 | 130.7 | 201.6 | 139.3 |
| 10.4 to 11.9 | 1.8 | 12.9 | 33.4 | 64.4 | 96.1 | 59.9 |
| 11.9 to 13.4 | 1.4 | 10.6 | 24.3 | 49.8 | 66.5 | 38.8 |
| 13.4 to 14.9 | 1.9 | 12.8 | 30.3 | 46.6 | 74.3 | 35.8 |
| 14.9 to 16.4 | 3.2 | 18.0 | 46.3 | 74.6 | 104.3 | 46.8 |
| 16.4 to 17.9 | 2.5 | 17.7 | 42.7 | 72.9 | 89.6 | 42.0 |
| 17.9 to 19.4 | 5.4 | 33.2 | 83.2 | 138.3 | 193.8 | 81.2 |
| 19.4 to 20.9 | 2.5 | 16.6 | 40.9 | 75.1 | 97.6 | 40.6 |
| 20.9 to 22.4 | 2.6 | 16.8 | 41.8 | 70.5 | 100.5 | 41.5 |
| 22.4 to 23.9 | 2.8 | 23.6 | 56.3 | 98.5 | 148.9 | 59.7 |
| 23.9 to 25.3 | 1.7 | 10.2 | 24.7 | 41.0 | 54.3 | 21.9 |
| 25.3 to 26.8 | 2.1 | 12.9 | 31.5 | 49.2 | 68.2 | 26.6 |
| 26.8 to 28.3 | 0.5 | 2.3 | 7.3 | 13.4 | 18.1 | 6.3 |
| 29.8 to 31.3 | 0.8 | 3.4 | 10.7 | 20.1 | 29.6 | 12.6 |
| 50.7 to 52.2 | 0.1 | 0.4 | 1.3 | 1.9 | 3.1 | 1.0 |
| 52.2 to 53.7 | 0.5 | 2.1 | 7.3 | 12.6 | 17.8 | 5.5 |
| 53.7 to 55.2 | 0.5 | 2.4 | 7.7 | 13.1 | 18.9 | 5.6 |
| 55.2 to 56.7 | 0.4 | 1.9 | 5.6 | 10.5 | 14.5 | 4.2 |
| 56.7 to 58.1 | 0.0 | 0.3 | 1.0 | 1.5 | 2.1 | 0.6 |

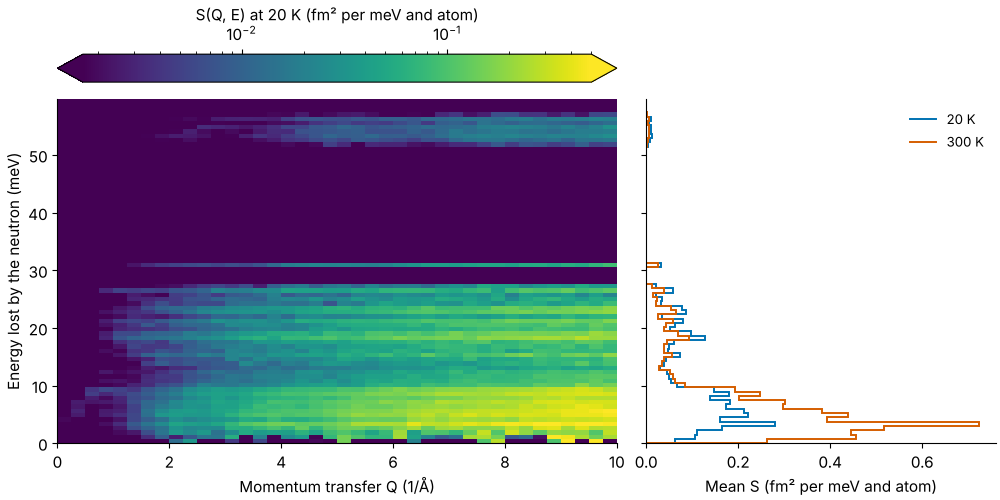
The coherent one-phonon scattering by a powder of S3 at 20 K (left, on a logarithmic scale), and its mean over Q from 2 to 10 1/Å at two temperatures (right). The speckle comes from sampling 100 vectors in each shell of Q.

These are the peaks of the mean spectrum at 20 K. A peak is a bin, 0.75 meV wide, that stands over three combined standard errors above the dip between it and any higher one. The search starts after the first bin that lies wholly above 0.1 THz, and at most the ten highest are listed.

| Energy (meV) | THz | S (fm² per meV and atom) | Standard error of S over ten batches of directions |
| --- | --- | --- | --- |
| 3.4 | 0.81 | 0.2803 | ±0.0046 |
| 4.8 | 1.17 | 0.2216 | ±0.0040 |
| 8.6 | 2.07 | 0.1810 | ±0.0012 |
| 15.3 | 3.70 | 0.0741 | ±0.0039 |
| 18.3 | 4.42 | 0.1270 | ±0.0047 |
| 21.2 | 5.14 | 0.0799 | ±0.0018 |
| 22.7 | 5.50 | 0.0858 | ±0.0012 |
| 26.5 | 6.40 | 0.0586 | ±0.0017 |
| 30.9 | 7.48 | 0.0319 | ±0.0012 |
| 53.3 | 12.89 | 0.0119 | ±0.0004 |

## Limits

As a test, six supercells were drawn from the harmonic phonons' own distribution of displacements, with zero-point motion. This is the rms force that the harmonic constants miss in them, as a share of the whole, at the first of 100, 300 and 600 K where it passes 40%. The test's supercell is smaller than the phonons', and has harmonic constants of its own. A large share need not shift an element's mean frequency much.

| T (K) | All atoms of S3 | F | S | Cs | Re |
| --- | --- | --- | --- | --- | --- |
| 300 | 27% | 45% | 27% | 39% | 20% |
| 600 | 41% | 67% | 39% | 57% | 25% |

The bars cover the sampling alone. Incoherent scattering, absorption, scattering by several phonons and the modes' widths are left out, as is which Q and E an instrument can reach. In S3 41% of the rms force at 600 K isn't harmonic, so its values at that temperature and above are rough. For F in S3 45% of the rms force isn't harmonic at 300 K, so that element's motion is rough from there. No separate long-range electric term is added to the phonons, so the splitting of longitudinal from transverse optical modes is missing at Γ and rough near it.
